# Powder patterns and thermal motion: K3TaNbRuO9, polymorph F1

DFT here is VASP in r²SCAN+rVV10.

The nominal charges in K3TaNbRuO9 are K +1, Ta +5, Nb +5, Ru +5 and O -2.

The phonons here are calculated in the learned interatomic potential that was used for the structure search.

A powder pattern is how a laboratory would recognise the phase. The lines' places follow from the cell by Bragg's law, λ = 2d sin θ, and their strengths from the structure factor F = Σ f·exp(−2π² g·U·g)·exp(2πi g·r), summed over the atoms. Here g is the reciprocal vector of length 1/d, r an atom's place, U its tensor of mean square displacements, and f its scattering strength. For X-rays f starts at the atomic number and falls with sin θ/λ, and for neutrons it's a fixed length, which doesn't grow with the atomic number. Both come from standard tables for neutral, natural atoms. The wavelength is set to λ = 1.5406 Å (copper Kα₁) throughout.

Polymorph F1 is an ensemble of orderings. Patterns were simulated for ordering S67 (P1, 60 atoms) and ordering F1-11 (P1, 45 atoms), which stand for 50% and 50% of its weight at 300 K, each for itself and for any uncalculated orderings that are assigned to it. The drawn pattern is their sum with those weights. Each is a periodic ordering, so disorder within a crystal isn't included.

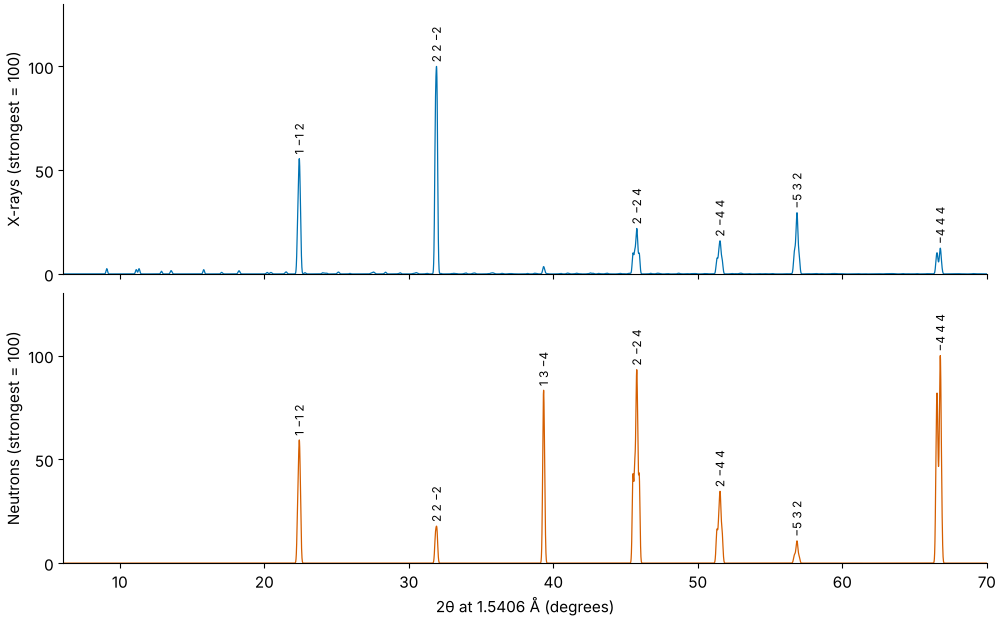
The calculated powder pattern of ordering S67 and ordering F1-11, added by their weights as separate crystallites, for X-rays (top) and neutrons (bottom). Lines are given a full width of 0.12°, and some strong peaks are labelled, in the conventional cell of ordering S67, by the reflection that adds the most at their top.

## Ordering S67

DFT's static cell, in P1, has a = 8.832, b = 8.852 and c = 11.170 Å, with α = 108.4°, β = 108.5° and γ = 101.5°. The thermal strain comes from the learned potential's phonons in twelve strained cells. To first order it is the elastic compliance times Σ E·γ/V, where E is a mode's energy with its zero-point part, γ its Grüneisen tensor and V the volume. At 300 K that gives 0.45%, −0.18% and 0.61% along a, b and c. The cell then has a = 8.872, b = 8.837 and c = 11.238 Å, with α = 108.5°, β = 108.6° and γ = 101.5°, which is 0.6% larger in volume. The fractional coordinates are left as DFT's.

### Thermal motion

An atom of mass m has U = Σ E·e·e*/(m·ω²), averaged over the mesh's wave vectors and summed over the branches, where E is a mode's energy with its zero-point part and e the atom's part of its eigenvector. These come from the learned potential's harmonic phonons, on a mesh of 6×6×6. A finite mesh misses a little of the longest waves' motion. At 300 K the distinct sites have the following, in Å², with B = 8π²U for the mean.

| Element and Wyckoff letter | x | y | z | Least U | Middle | Greatest | Mean U | B |
| --- | --- | --- | --- | --- | --- | --- | --- | --- |
| O a | 0.9991 | 0.4987 | 0.9989 | 0.0029 | 0.0070 | 0.0072 | 0.0057 | 0.45 |
| O a | 0.5822 | 0.7525 | 0.3346 | 0.0031 | 0.0071 | 0.0072 | 0.0058 | 0.46 |
| O a | 0.0836 | 0.2506 | 0.0832 | 0.0030 | 0.0069 | 0.0070 | 0.0056 | 0.44 |
| O a | 0.1669 | 0.9996 | 0.6655 | 0.0031 | 0.0065 | 0.0067 | 0.0054 | 0.43 |
| O a | 0.7477 | 0.2505 | 0.0004 | 0.0031 | 0.0068 | 0.0069 | 0.0056 | 0.44 |
| O a | 0.4181 | 0.2513 | 0.9181 | 0.0031 | 0.0066 | 0.0067 | 0.0055 | 0.43 |
| O a | 0.6653 | 0.4989 | 0.1663 | 0.0030 | 0.0066 | 0.0068 | 0.0055 | 0.43 |
| O a | 0.5863 | 0.7518 | 0.8323 | 0.0043 | 0.0064 | 0.0065 | 0.0057 | 0.45 |
| O a | 0.5845 | 0.7521 | 0.5852 | 0.0032 | 0.0064 | 0.0064 | 0.0053 | 0.42 |
| O a | 0.8324 | 0.9980 | 0.8325 | 0.0033 | 0.0064 | 0.0065 | 0.0054 | 0.42 |
| O a | 0.2472 | 0.7513 | 0.5015 | 0.0042 | 0.0065 | 0.0066 | 0.0058 | 0.46 |
| O a | 0.2493 | 0.7513 | 0.2500 | 0.0034 | 0.0070 | 0.0071 | 0.0058 | 0.46 |
| O a | 0.0007 | 0.5052 | 0.5013 | 0.0040 | 0.0068 | 0.0069 | 0.0059 | 0.47 |
| O a | 0.9158 | 0.7507 | 0.1661 | 0.0027 | 0.0072 | 0.0074 | 0.0058 | 0.46 |
| O a | 0.2481 | 0.7516 | 0.7473 | 0.0037 | 0.0065 | 0.0068 | 0.0057 | 0.45 |
| O a | 0.3338 | 0.5025 | 0.3345 | 0.0030 | 0.0069 | 0.0071 | 0.0057 | 0.45 |
| O a | 0.9182 | 0.7542 | 0.6668 | 0.0030 | 0.0058 | 0.0062 | 0.0050 | 0.40 |
| O a | 0.9176 | 0.7507 | 0.4182 | 0.0030 | 0.0066 | 0.0068 | 0.0055 | 0.43 |
| O a | 0.5017 | 0.0066 | 0.0012 | 0.0039 | 0.0068 | 0.0071 | 0.0059 | 0.47 |
| O a | 0.0832 | 0.2515 | 0.3330 | 0.0032 | 0.0071 | 0.0072 | 0.0058 | 0.46 |
| O a | 0.5837 | 0.7519 | 0.0835 | 0.0034 | 0.0069 | 0.0071 | 0.0058 | 0.46 |
| O a | 0.6686 | 0.5058 | 0.6673 | 0.0032 | 0.0058 | 0.0060 | 0.0050 | 0.40 |
| O a | 0.2506 | 0.7516 | 0.9989 | 0.0031 | 0.0071 | 0.0073 | 0.0058 | 0.46 |
| O a | 0.9153 | 0.7504 | 0.9146 | 0.0029 | 0.0065 | 0.0065 | 0.0053 | 0.42 |
| O a | 0.1667 | 0.0004 | 0.1666 | 0.0028 | 0.0070 | 0.0074 | 0.0058 | 0.45 |
| O a | 0.0826 | 0.2502 | 0.8324 | 0.0031 | 0.0070 | 0.0071 | 0.0057 | 0.45 |
| O a | 0.0828 | 0.2519 | 0.5827 | 0.0032 | 0.0070 | 0.0072 | 0.0058 | 0.46 |
| O a | 0.3342 | 0.5027 | 0.8331 | 0.0032 | 0.0070 | 0.0071 | 0.0058 | 0.46 |
| O a | 0.7473 | 0.2513 | 0.5010 | 0.0035 | 0.0067 | 0.0068 | 0.0056 | 0.44 |
| O a | 0.7470 | 0.2514 | 0.2474 | 0.0038 | 0.0068 | 0.0071 | 0.0059 | 0.47 |
| O a | 0.5012 | 0.0074 | 0.5026 | 0.0047 | 0.0065 | 0.0067 | 0.0060 | 0.47 |
| O a | 0.4183 | 0.2510 | 0.1661 | 0.0031 | 0.0068 | 0.0069 | 0.0056 | 0.44 |
| O a | 0.7475 | 0.2509 | 0.7477 | 0.0031 | 0.0066 | 0.0067 | 0.0055 | 0.43 |
| O a | 0.8330 | 0.0014 | 0.3338 | 0.0031 | 0.0071 | 0.0072 | 0.0058 | 0.46 |
| O a | 0.4192 | 0.2523 | 0.6658 | 0.0032 | 0.0065 | 0.0067 | 0.0055 | 0.43 |
| O a | 0.4186 | 0.2516 | 0.4187 | 0.0030 | 0.0066 | 0.0067 | 0.0054 | 0.43 |
| K a | 0.1656 | 0.9960 | 0.9135 | 0.0060 | 0.0064 | 0.0073 | 0.0066 | 0.52 |
| K a | 0.5001 | 0.9984 | 0.7500 | 0.0064 | 0.0066 | 0.0067 | 0.0066 | 0.52 |
| K a | 0.9981 | 0.4980 | 0.2512 | 0.0061 | 0.0065 | 0.0070 | 0.0066 | 0.52 |
| K a | 0.3342 | 0.4974 | 0.0826 | 0.0064 | 0.0065 | 0.0068 | 0.0066 | 0.52 |
| K a | 0.3362 | 0.4999 | 0.5848 | 0.0061 | 0.0066 | 0.0072 | 0.0067 | 0.53 |
| K a | 0.1688 | 0.9989 | 0.4187 | 0.0061 | 0.0065 | 0.0070 | 0.0066 | 0.52 |
| K a | 0.6657 | 0.4973 | 0.9131 | 0.0061 | 0.0065 | 0.0073 | 0.0066 | 0.52 |
| K a | 0.9961 | 0.5004 | 0.7469 | 0.0061 | 0.0068 | 0.0069 | 0.0066 | 0.52 |
| K a | 0.5016 | 0.0011 | 0.2506 | 0.0061 | 0.0065 | 0.0071 | 0.0066 | 0.52 |
| K a | 0.8307 | 0.9989 | 0.0814 | 0.0061 | 0.0064 | 0.0072 | 0.0066 | 0.52 |
| K a | 0.8329 | 0.9970 | 0.5845 | 0.0060 | 0.0065 | 0.0074 | 0.0066 | 0.52 |
| K a | 0.6701 | 0.5000 | 0.4208 | 0.0064 | 0.0064 | 0.0070 | 0.0066 | 0.52 |
| Nb a | 0.4167 | 0.7455 | 0.9143 | 0.0036 | 0.0051 | 0.0067 | 0.0052 | 0.41 |
| Nb a | 0.2525 | 0.2422 | 0.7513 | 0.0032 | 0.0035 | 0.0044 | 0.0037 | 0.29 |
| Nb a | 0.4168 | 0.7461 | 0.4188 | 0.0034 | 0.0049 | 0.0066 | 0.0050 | 0.39 |
| Nb a | 0.9175 | 0.2460 | 0.4178 | 0.0034 | 0.0041 | 0.0050 | 0.0042 | 0.33 |
| Ru a | 0.0823 | 0.7461 | 0.5827 | 0.0024 | 0.0029 | 0.0033 | 0.0029 | 0.23 |
| Ru a | 0.7505 | 0.7472 | 0.7503 | 0.0024 | 0.0027 | 0.0028 | 0.0026 | 0.21 |
| Ru a | 0.5845 | 0.2471 | 0.0843 | 0.0023 | 0.0024 | 0.0031 | 0.0026 | 0.21 |
| Ru a | 0.5822 | 0.2456 | 0.5820 | 0.0023 | 0.0027 | 0.0032 | 0.0027 | 0.21 |
| Ta a | 0.2519 | 0.2462 | 0.2491 | 0.0034 | 0.0041 | 0.0046 | 0.0040 | 0.32 |
| Ta a | 0.0827 | 0.7463 | 0.0821 | 0.0034 | 0.0036 | 0.0059 | 0.0043 | 0.34 |
| Ta a | 0.9134 | 0.2450 | 0.9149 | 0.0034 | 0.0036 | 0.0041 | 0.0037 | 0.29 |
| Ta a | 0.7498 | 0.7436 | 0.2500 | 0.0034 | 0.0047 | 0.0056 | 0.0046 | 0.36 |

| T (K) | Mean U of O | Mean U of K | Mean U of Nb | Mean U of Ru | Mean U of Ta |
| --- | --- | --- | --- | --- | --- |
| 0 | 0.0031 | 0.0024 | 0.0011 | 0.0008 | 0.0008 |
| 100 | 0.0034 | 0.0030 | 0.0018 | 0.0012 | 0.0016 |
| 200 | 0.0043 | 0.0047 | 0.0031 | 0.0019 | 0.0028 |
| 300 | 0.0056 | 0.0066 | 0.0045 | 0.0027 | 0.0041 |
| 400 | 0.0071 | 0.0086 | 0.0059 | 0.0035 | 0.0055 |
| 600 | 0.0101 | 0.0127 | 0.0088 | 0.0052 | 0.0082 |
| 900 | 0.0148 | 0.0189 | 0.0131 | 0.0078 | 0.0122 |

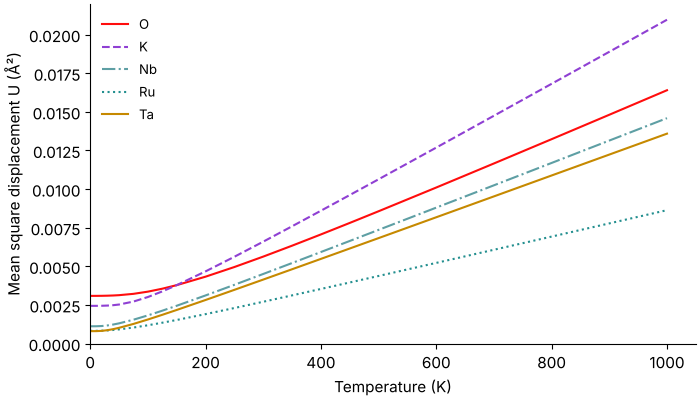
The harmonic mean square displacement along one direction in ordering S67, averaged over directions and over each element's atoms. What remains at 0 K is zero-point motion.

### The strongest X-ray line, worked through

For 2 0 −2, d = 3.9730 Å, so 2θ = 22.36° and sin θ/λ = 0.1259 per Å. Each element's sum is over its atoms in the calculated cell of 60, and holds their phases and thermal factors.

| Element | f (electrons) | Sum, real part | Imaginary part |
| --- | --- | --- | --- |
| O | 6.86 | 11.852 | 0.001 |
| K | 15.97 | −11.899 | −0.022 |
| Nb | 36.21 | 3.971 | 0.017 |
| Ru | 39.34 | 3.985 | 0.002 |
| Ta | 66.96 | 3.974 | 0.022 |

Adding f times each sum gives |F| = 458.0 electrons. The line's strength is |F|² times the number of equivalent reflections, 2, times the Lorentz and polarisation factor (1 + cos²2θ)/(sin²θ·cos θ) = 50.3. Neutrons have the same form without the factor 1 + cos²2θ.

### Lines

From 2θ = 3.1° to 70°, 80 distinct reflections reach 1% of the strongest for X-rays or for neutrons. Reflections that overlap are listed apart.

| h k l | d (Å) | 2θ (°) | Equivalents | X-ray F (electrons) | X-ray strength (strongest = 100) | Neutron F (fm) | Neutron strength (strongest = 100) |
| --- | --- | --- | --- | --- | --- | --- | --- |
| 0 0 1 | 9.7108 | 9.10 | 2 | 74.4 | 16.5 | 1.6 | 0.1 |
| 1 0 −1 | 7.9459 | 11.13 | 2 | 63.1 | 7.9 | 0.3 | 0.0 |
| 1 0 0 | 7.9243 | 11.16 | 2 | 50.0 | 4.9 | 1.3 | 0.0 |
| 0 1 −1 | 7.9229 | 11.16 | 2 | 24.6 | 1.2 | 1.5 | 0.0 |
| 1 −1 0 | 6.8572 | 12.90 | 2 | 33.0 | 1.6 | 1.8 | 0.0 |
| 1 −1 1 | 5.6041 | 15.80 | 2 | 77.1 | 5.8 | 1.1 | 0.0 |
| 1 1 −1 | 5.6016 | 15.81 | 2 | 62.7 | 3.8 | 0.1 | 0.0 |
| −1 1 1 | 5.5987 | 15.82 | 2 | 62.5 | 3.8 | 0.4 | 0.0 |
| 1 0 −2 | 5.2015 | 17.03 | 2 | 53.0 | 2.3 | 0.8 | 0.0 |
| 0 1 −2 | 5.1972 | 17.05 | 2 | 50.4 | 2.1 | 0.7 | 0.0 |
| 2 0 −1 | 4.3469 | 20.41 | 2 | 74.3 | 3.2 | 0.8 | 0.0 |
| 0 2 −1 | 4.3294 | 20.50 | 2 | 74.9 | 3.2 | 1.0 | 0.0 |
| 2 −1 0 | 4.1403 | 21.44 | 2 | 54.2 | 1.5 | 0.1 | 0.0 |
| 1 −2 0 | 4.1273 | 21.51 | 2 | 49.6 | 1.3 | 1.3 | 0.0 |
| 2 0 −2 | 3.9730 | 22.36 | 2 | 458.0 | 100.0 | 108.6 | 41.3 |
| 1 −1 2 | 3.9645 | 22.41 | 2 | 458.7 | 99.8 | 108.7 | 41.2 |
| 0 2 0 | 3.9470 | 22.51 | 2 | 458.4 | 98.8 | 108.7 | 40.8 |
| 1 1 −3 | 3.6790 | 24.17 | 2 | 79.9 | 2.6 | 0.2 | 0.0 |
| 1 1 1 | 3.6589 | 24.31 | 2 | 80.3 | 2.6 | 0.2 | 0.0 |
| 0 1 −3 | 3.5506 | 25.06 | 2 | 61.3 | 1.4 | 0.8 | 0.0 |
| 2 −1 1 | 3.5444 | 25.10 | 2 | 61.3 | 1.4 | 1.0 | 0.0 |
| 1 2 −2 | 3.5427 | 25.12 | 2 | 52.2 | 1.0 | 1.0 | 0.0 |
| 1 2 −1 | 3.5356 | 25.17 | 2 | 60.6 | 1.4 | 0.5 | 0.0 |
| −1 2 1 | 3.5342 | 25.18 | 2 | 61.0 | 1.4 | 0.6 | 0.0 |
| 2 0 −3 | 3.2445 | 27.47 | 2 | 75.4 | 1.8 | 0.2 | 0.0 |
| 0 2 −3 | 3.2393 | 27.51 | 2 | 60.4 | 1.1 | 1.5 | 0.0 |
| 0 0 3 | 3.2369 | 27.53 | 2 | 60.7 | 1.1 | 1.8 | 0.0 |
| 2 −2 1 | 3.2340 | 27.56 | 2 | 59.9 | 1.1 | 1.2 | 0.0 |
| 2 0 1 | 3.2328 | 27.57 | 2 | 60.3 | 1.1 | 1.4 | 0.0 |
| −2 2 1 | 3.2320 | 27.58 | 2 | 72.0 | 1.6 | 1.6 | 0.0 |
| 0 2 1 | 3.2235 | 27.65 | 2 | 75.2 | 1.7 | 0.5 | 0.0 |
| −3 1 1 | 2.9297 | 30.49 | 2 | 77.0 | 1.5 | 0.3 | 0.0 |
| 1 −1 3 | 2.9283 | 30.50 | 2 | 73.5 | 1.3 | 0.3 | 0.0 |
| −1 1 3 | 2.9260 | 30.53 | 2 | 69.2 | 1.2 | 3.2 | 0.0 |
| 1 −3 1 | 2.9189 | 30.60 | 2 | 76.8 | 1.4 | 1.0 | 0.0 |
| 1 1 −4 | 2.8094 | 31.83 | 2 | 624.5 | 88.0 | 57.4 | 5.9 |
| 3 −1 0 | 2.8033 | 31.90 | 2 | 624.3 | 87.5 | 57.5 | 5.9 |
| 2 2 −2 | 2.8008 | 31.93 | 2 | 624.5 | 87.4 | 57.9 | 5.9 |
| −2 2 2 | 2.7994 | 31.94 | 2 | 624.4 | 87.3 | 57.9 | 5.9 |
| 1 −3 2 | 2.7983 | 31.96 | 2 | 624.9 | 87.4 | 58.2 | 6.0 |
| 1 1 2 | 2.7959 | 31.98 | 2 | 624.6 | 87.1 | 57.6 | 5.9 |
| 2 2 −3 | 2.6951 | 33.22 | 2 | 70.3 | 1.0 | 1.7 | 0.0 |
| 2 −2 3 | 2.3549 | 38.19 | 2 | 83.4 | 1.1 | 2.7 | 0.0 |
| 1 3 −4 | 2.2898 | 39.32 | 2 | 158.2 | 3.6 | 165.1 | 33.0 |
| −1 1 4 | 2.2878 | 39.35 | 2 | 155.4 | 3.4 | 164.6 | 32.8 |
| 3 −3 0 | 2.2857 | 39.39 | 2 | 159.0 | 3.6 | 165.2 | 33.0 |
| 3 1 0 | 2.2852 | 39.40 | 2 | 155.1 | 3.4 | 164.6 | 32.7 |
| 4 0 −4 | 1.9865 | 45.63 | 2 | 778.5 | 61.7 | 327.6 | 100.0 |
| 2 −2 4 | 1.9823 | 45.73 | 2 | 779.4 | 61.5 | 327.7 | 99.7 |
| 0 4 0 | 1.9735 | 45.95 | 2 | 776.9 | 60.5 | 327.1 | 98.5 |
| 3 1 −6 | 1.7776 | 51.36 | 2 | 367.5 | 10.5 | 106.9 | 8.7 |
| 0 2 −6 | 1.7753 | 51.43 | 2 | 369.2 | 10.6 | 107.3 | 8.8 |
| 4 2 −4 | 1.7748 | 51.45 | 2 | 367.3 | 10.5 | 106.9 | 8.7 |
| −5 1 2 | 1.7745 | 51.46 | 2 | 367.2 | 10.4 | 106.9 | 8.7 |
| −4 2 4 | 1.7741 | 51.47 | 2 | 367.4 | 10.5 | 106.9 | 8.7 |
| 4 −2 2 | 1.7722 | 51.53 | 2 | 369.0 | 10.5 | 107.3 | 8.7 |
| 2 −4 4 | 1.7720 | 51.53 | 2 | 369.5 | 10.5 | 107.1 | 8.7 |
| 2 0 4 | 1.7708 | 51.57 | 2 | 369.7 | 10.5 | 107.5 | 8.8 |
| 2 4 −2 | 1.7678 | 51.66 | 2 | 368.5 | 10.4 | 106.8 | 8.6 |
| 1 −5 2 | 1.7673 | 51.68 | 2 | 368.9 | 10.4 | 106.5 | 8.6 |
| −2 4 2 | 1.7671 | 51.69 | 2 | 368.6 | 10.4 | 106.8 | 8.6 |
| 1 3 2 | 1.7661 | 51.72 | 2 | 369.1 | 10.4 | 107.0 | 8.6 |
| 3 3 −6 | 1.6213 | 56.73 | 2 | 508.1 | 16.0 | 58.0 | 2.2 |
| −3 1 6 | 1.6203 | 56.77 | 2 | 507.9 | 16.0 | 57.6 | 2.2 |
| 0 4 −6 | 1.6196 | 56.80 | 2 | 509.4 | 16.1 | 58.8 | 2.2 |
| 5 1 −2 | 1.6185 | 56.84 | 2 | 507.7 | 15.9 | 57.6 | 2.1 |
| 0 0 6 | 1.6185 | 56.84 | 2 | 509.1 | 16.0 | 57.8 | 2.2 |
| −5 3 2 | 1.6184 | 56.85 | 2 | 507.9 | 15.9 | 58.2 | 2.2 |
| 4 −4 2 | 1.6170 | 56.90 | 2 | 509.2 | 16.0 | 58.9 | 2.2 |
| 4 0 2 | 1.6164 | 56.92 | 2 | 508.9 | 16.0 | 57.8 | 2.2 |
| 1 5 −4 | 1.6156 | 56.95 | 2 | 509.2 | 15.9 | 58.9 | 2.2 |
| −1 3 4 | 1.6142 | 57.01 | 2 | 508.9 | 15.9 | 58.0 | 2.2 |
| 3 −5 0 | 1.6139 | 57.02 | 2 | 509.1 | 15.9 | 59.0 | 2.2 |
| 3 3 0 | 1.6135 | 57.03 | 2 | 508.8 | 15.9 | 58.0 | 2.2 |
| 2 2 −8 | 1.4047 | 66.51 | 2 | 625.0 | 17.1 | 318.6 | 52.1 |
| 6 −2 0 | 1.4016 | 66.68 | 2 | 624.3 | 16.9 | 318.7 | 52.0 |
| 4 4 −4 | 1.4004 | 66.74 | 2 | 623.4 | 16.8 | 318.0 | 51.7 |
| −4 4 4 | 1.3997 | 66.78 | 2 | 623.2 | 16.8 | 318.0 | 51.6 |
| 2 −6 4 | 1.3991 | 66.81 | 2 | 623.7 | 16.8 | 317.6 | 51.5 |
| 2 2 4 | 1.3980 | 66.87 | 2 | 625.2 | 16.9 | 318.8 | 51.8 |

## Ordering F1-11

DFT's static cell, in P1, has a = 8.826, b = 8.857 and c = 8.857 Å, with α = 66.4°, β = 66.3° and γ = 66.5°. The thermal strain comes from the learned potential's phonons in twelve strained cells. To first order it is the elastic compliance times Σ E·γ/V, where E is a mode's energy with its zero-point part, γ its Grüneisen tensor and V the volume. At 300 K that gives 0.37%, 0.01% and 0.40% along a, b and c. The cell then has a = 8.858, b = 8.857 and c = 8.893 Å, with α = 66.6°, β = 66.3° and γ = 66.5°, which is 0.8% larger in volume. The fractional coordinates are left as DFT's.

### Thermal motion

An atom of mass m has U = Σ E·e·e*/(m·ω²), averaged over the mesh's wave vectors and summed over the branches, where E is a mode's energy with its zero-point part and e the atom's part of its eigenvector. These come from the learned potential's harmonic phonons, on a mesh of 8×8×8. A finite mesh misses a little of the longest waves' motion. At 300 K the distinct sites have the following, in Å², with B = 8π²U for the mean.

| Element and Wyckoff letter | x | y | z | Least U | Middle | Greatest | Mean U | B |
| --- | --- | --- | --- | --- | --- | --- | --- | --- |
| O a | 0.9448 | 0.1096 | 0.2810 | 0.0031 | 0.0065 | 0.0066 | 0.0054 | 0.43 |
| O a | 0.8354 | 0.8259 | 0.3366 | 0.0041 | 0.0068 | 0.0069 | 0.0059 | 0.47 |
| O a | 0.6656 | 0.1648 | 0.1704 | 0.0030 | 0.0072 | 0.0076 | 0.0059 | 0.47 |
| O a | 0.0573 | 0.8892 | 0.7261 | 0.0033 | 0.0066 | 0.0067 | 0.0055 | 0.44 |
| O a | 0.9460 | 0.6079 | 0.7827 | 0.0030 | 0.0070 | 0.0073 | 0.0058 | 0.46 |
| O a | 0.7790 | 0.9411 | 0.6169 | 0.0034 | 0.0071 | 0.0074 | 0.0059 | 0.47 |
| O a | 0.1631 | 0.6656 | 0.1715 | 0.0034 | 0.0067 | 0.0067 | 0.0056 | 0.44 |
| O a | 0.0569 | 0.3815 | 0.2280 | 0.0034 | 0.0059 | 0.0061 | 0.0051 | 0.40 |
| O a | 0.8904 | 0.7175 | 0.0648 | 0.0031 | 0.0066 | 0.0067 | 0.0055 | 0.43 |
| O a | 0.2789 | 0.4430 | 0.6149 | 0.0033 | 0.0072 | 0.0073 | 0.0059 | 0.47 |
| O a | 0.1675 | 0.1641 | 0.6695 | 0.0035 | 0.0068 | 0.0070 | 0.0058 | 0.46 |
| O a | 0.9990 | 0.4997 | 0.5038 | 0.0032 | 0.0068 | 0.0069 | 0.0056 | 0.44 |
| O a | 0.3849 | 0.2216 | 0.0607 | 0.0029 | 0.0066 | 0.0067 | 0.0054 | 0.43 |
| O a | 0.2751 | 0.9471 | 0.1152 | 0.0032 | 0.0064 | 0.0065 | 0.0054 | 0.43 |
| O a | 0.1109 | 0.2748 | 0.9515 | 0.0042 | 0.0066 | 0.0067 | 0.0058 | 0.46 |
| O a | 0.4984 | 0.9991 | 0.5045 | 0.0041 | 0.0066 | 0.0069 | 0.0059 | 0.47 |
| O a | 0.3875 | 0.7240 | 0.5597 | 0.0031 | 0.0067 | 0.0067 | 0.0055 | 0.43 |
| O a | 0.2229 | 0.0513 | 0.3968 | 0.0030 | 0.0060 | 0.0063 | 0.0051 | 0.40 |
| O a | 0.6104 | 0.7774 | 0.9491 | 0.0034 | 0.0070 | 0.0071 | 0.0058 | 0.46 |
| O a | 0.4976 | 0.5016 | 0.0034 | 0.0029 | 0.0070 | 0.0073 | 0.0058 | 0.45 |
| O a | 0.3314 | 0.8359 | 0.8340 | 0.0034 | 0.0067 | 0.0067 | 0.0056 | 0.44 |
| O a | 0.7238 | 0.5557 | 0.3911 | 0.0033 | 0.0066 | 0.0067 | 0.0055 | 0.43 |
| O a | 0.6118 | 0.2757 | 0.4471 | 0.0034 | 0.0070 | 0.0073 | 0.0059 | 0.46 |
| O a | 0.4426 | 0.6116 | 0.2803 | 0.0031 | 0.0072 | 0.0074 | 0.0059 | 0.46 |
| O a | 0.8318 | 0.3315 | 0.8388 | 0.0029 | 0.0073 | 0.0075 | 0.0059 | 0.47 |
| O a | 0.7217 | 0.0541 | 0.8943 | 0.0030 | 0.0071 | 0.0074 | 0.0058 | 0.46 |
| O a | 0.5556 | 0.3874 | 0.7252 | 0.0030 | 0.0074 | 0.0075 | 0.0060 | 0.47 |
| K a | 0.9992 | 0.0007 | 0.0035 | 0.0061 | 0.0068 | 0.0069 | 0.0066 | 0.52 |
| K a | 0.1086 | 0.7840 | 0.4449 | 0.0061 | 0.0066 | 0.0074 | 0.0067 | 0.53 |
| K a | 0.2171 | 0.5577 | 0.8951 | 0.0059 | 0.0065 | 0.0075 | 0.0066 | 0.52 |
| K a | 0.3265 | 0.3343 | 0.3358 | 0.0062 | 0.0068 | 0.0069 | 0.0066 | 0.52 |
| K a | 0.4401 | 0.1136 | 0.7807 | 0.0061 | 0.0065 | 0.0071 | 0.0066 | 0.52 |
| K a | 0.5514 | 0.8930 | 0.2265 | 0.0060 | 0.0065 | 0.0076 | 0.0067 | 0.53 |
| K a | 0.6644 | 0.6717 | 0.6667 | 0.0061 | 0.0066 | 0.0071 | 0.0066 | 0.52 |
| K a | 0.7793 | 0.4472 | 0.1149 | 0.0062 | 0.0067 | 0.0070 | 0.0066 | 0.52 |
| K a | 0.8919 | 0.2247 | 0.5530 | 0.0063 | 0.0067 | 0.0068 | 0.0066 | 0.52 |
| Nb a | 0.7163 | 0.0659 | 0.3898 | 0.0033 | 0.0041 | 0.0054 | 0.0043 | 0.34 |
| Nb a | 0.8320 | 0.8394 | 0.8332 | 0.0035 | 0.0051 | 0.0054 | 0.0047 | 0.37 |
| Nb a | 0.4950 | 0.5130 | 0.5006 | 0.0032 | 0.0040 | 0.0041 | 0.0037 | 0.30 |
| Ru a | 0.9402 | 0.6184 | 0.2795 | 0.0023 | 0.0030 | 0.0040 | 0.0031 | 0.24 |
| Ru a | 0.1624 | 0.1727 | 0.1656 | 0.0024 | 0.0027 | 0.0032 | 0.0028 | 0.22 |
| Ru a | 0.2744 | 0.9509 | 0.6119 | 0.0024 | 0.0026 | 0.0033 | 0.0028 | 0.22 |
| Ta a | 0.0523 | 0.3938 | 0.7207 | 0.0032 | 0.0034 | 0.0063 | 0.0043 | 0.34 |
| Ta a | 0.3833 | 0.7299 | 0.0553 | 0.0034 | 0.0041 | 0.0044 | 0.0039 | 0.31 |
| Ta a | 0.6054 | 0.2835 | 0.9457 | 0.0033 | 0.0035 | 0.0039 | 0.0036 | 0.28 |

| T (K) | Mean U of O | Mean U of K | Mean U of Nb | Mean U of Ru | Mean U of Ta |
| --- | --- | --- | --- | --- | --- |
| 0 | 0.0031 | 0.0024 | 0.0011 | 0.0008 | 0.0008 |
| 100 | 0.0034 | 0.0030 | 0.0017 | 0.0012 | 0.0015 |
| 200 | 0.0044 | 0.0047 | 0.0029 | 0.0020 | 0.0027 |
| 300 | 0.0057 | 0.0066 | 0.0042 | 0.0029 | 0.0039 |
| 400 | 0.0071 | 0.0086 | 0.0056 | 0.0038 | 0.0052 |
| 600 | 0.0102 | 0.0127 | 0.0082 | 0.0056 | 0.0077 |
| 900 | 0.0149 | 0.0190 | 0.0123 | 0.0083 | 0.0116 |

### The strongest X-ray line, worked through

For 1 0 2, d = 3.9831 Å, so 2θ = 22.30° and sin θ/λ = 0.1255 per Å. Each element's sum is over its atoms in the calculated cell of 45, and holds their phases and thermal factors.

| Element | f (electrons) | Sum, real part | Imaginary part |
| --- | --- | --- | --- |
| O | 6.87 | −8.883 | −0.348 |
| K | 15.98 | 8.923 | 0.128 |
| Nb | 36.23 | −2.983 | 0.059 |
| Ru | 39.36 | −2.988 | 0.056 |
| Ta | 66.98 | −2.981 | 0.097 |

Adding f times each sum gives |F| = 343.9 electrons. The line's strength is |F|² times the number of equivalent reflections, 2, times the Lorentz and polarisation factor (1 + cos²2θ)/(sin²θ·cos θ) = 50.6. Neutrons have the same form without the factor 1 + cos²2θ.

### Lines

From 2θ = 3.1° to 70°, 78 distinct reflections reach 1% of the strongest for X-rays or for neutrons. Reflections that overlap are listed apart.

| h k l | d (Å) | 2θ (°) | Equivalents | X-ray F (electrons) | X-ray strength (strongest = 100) | Neutron F (fm) | Neutron strength (strongest = 100) |
| --- | --- | --- | --- | --- | --- | --- | --- |
| 0 0 1 | 7.8097 | 11.32 | 2 | 57.4 | 11.2 | 0.8 | 0.0 |
| 0 1 0 | 7.7918 | 11.35 | 2 | 36.1 | 4.4 | 0.8 | 0.0 |
| 1 0 0 | 7.7738 | 11.37 | 2 | 23.4 | 1.8 | 1.3 | 0.0 |
| 1 1 1 | 6.8685 | 12.88 | 2 | 51.5 | 6.9 | 1.2 | 0.0 |
| 1 0 1 | 6.5381 | 13.53 | 2 | 56.6 | 7.6 | 1.1 | 0.0 |
| 0 1 1 | 6.5104 | 13.59 | 2 | 38.6 | 3.5 | 0.3 | 0.0 |
| 1 1 0 | 6.5060 | 13.60 | 2 | 22.2 | 1.1 | 1.1 | 0.0 |
| 0 1 −1 | 4.8713 | 18.20 | 2 | 48.6 | 3.0 | 1.2 | 0.0 |
| 1 −1 0 | 4.8557 | 18.26 | 2 | 51.5 | 3.4 | 0.9 | 0.0 |
| 1 0 −1 | 4.8511 | 18.27 | 2 | 52.5 | 3.5 | 0.7 | 0.0 |
| 1 1 2 | 4.4039 | 20.15 | 2 | 36.4 | 1.4 | 0.6 | 0.0 |
| 2 1 1 | 4.3897 | 20.21 | 2 | 59.4 | 3.7 | 0.2 | 0.0 |
| 1 −1 1 | 4.1333 | 21.48 | 2 | 38.2 | 1.3 | 0.4 | 0.0 |
| 1 1 −1 | 4.1224 | 21.54 | 2 | 59.7 | 3.2 | 0.3 | 0.0 |
| 1 0 2 | 3.9831 | 22.30 | 2 | 343.9 | 100.0 | 81.4 | 41.5 |
| 2 0 1 | 3.9688 | 22.38 | 2 | 49.6 | 2.1 | 0.8 | 0.0 |
| 0 1 2 | 3.9682 | 22.39 | 2 | 48.6 | 2.0 | 1.0 | 0.0 |
| 1 2 0 | 3.9639 | 22.41 | 2 | 53.6 | 2.4 | 0.5 | 0.0 |
| 0 2 1 | 3.9611 | 22.43 | 2 | 344.0 | 98.9 | 81.5 | 41.1 |
| 2 1 0 | 3.9568 | 22.45 | 2 | 343.8 | 98.5 | 81.5 | 41.0 |
| 0 2 0 | 3.8959 | 22.81 | 2 | 59.1 | 2.8 | 1.4 | 0.0 |
| 2 0 0 | 3.8869 | 22.86 | 2 | 38.5 | 1.2 | 0.3 | 0.0 |
| 1 2 2 | 3.7003 | 24.03 | 2 | 58.8 | 2.5 | 1.5 | 0.0 |
| 2 2 1 | 3.6949 | 24.07 | 2 | 41.0 | 1.2 | 0.4 | 0.0 |
| 2 2 2 | 3.4343 | 25.92 | 2 | 48.1 | 1.4 | 1.3 | 0.0 |
| 0 2 2 | 3.2552 | 27.38 | 2 | 55.4 | 1.7 | 1.8 | 0.0 |
| 1 −2 0 | 3.1431 | 28.37 | 2 | 53.6 | 1.5 | 2.1 | 0.0 |
| 2 −1 0 | 3.1396 | 28.41 | 2 | 58.8 | 1.8 | 1.8 | 0.0 |
| −1 1 2 | 3.0352 | 29.40 | 2 | 56.8 | 1.5 | 2.5 | 0.0 |
| 2 1 −1 | 3.0339 | 29.42 | 2 | 54.3 | 1.4 | 0.8 | 0.0 |
| 3 1 1 | 2.9400 | 30.38 | 2 | 53.2 | 1.2 | 0.3 | 0.0 |
| 2 1 3 | 2.8137 | 31.78 | 2 | 51.7 | 1.1 | 0.4 | 0.0 |
| 1 −2 1 | 2.8103 | 31.82 | 2 | 469.5 | 87.8 | 44.6 | 6.3 |
| 1 1 −2 | 2.8077 | 31.85 | 2 | 468.6 | 87.3 | 43.3 | 6.0 |
| 1 2 3 | 2.8070 | 31.85 | 2 | 468.6 | 87.3 | 43.1 | 5.9 |
| 3 1 2 | 2.8066 | 31.86 | 2 | 468.5 | 87.2 | 43.2 | 5.9 |
| 2 3 1 | 2.8001 | 31.94 | 2 | 468.6 | 86.8 | 43.4 | 5.9 |
| −2 1 1 | 2.7987 | 31.95 | 2 | 468.5 | 86.6 | 43.4 | 5.9 |
| 2 3 2 | 2.7756 | 32.23 | 2 | 54.5 | 1.2 | 2.2 | 0.0 |
| 1 0 3 | 2.7170 | 32.94 | 2 | 57.8 | 1.2 | 1.1 | 0.0 |
| 1 3 0 | 2.7056 | 33.08 | 2 | 53.0 | 1.0 | 2.1 | 0.0 |
| 1 3 −1 | 2.2919 | 39.28 | 2 | 122.6 | 3.8 | 124.3 | 33.3 |
| 3 −1 1 | 2.2905 | 39.30 | 2 | 122.3 | 3.8 | 124.2 | 33.2 |
| 3 3 3 | 2.2895 | 39.32 | 2 | 115.9 | 3.4 | 123.4 | 32.8 |
| −1 1 3 | 2.2893 | 39.32 | 2 | 116.1 | 3.4 | 123.4 | 32.8 |
| 2 0 4 | 1.9916 | 45.51 | 2 | 584.1 | 61.6 | 245.2 | 100.0 |
| 0 4 2 | 1.9805 | 45.78 | 2 | 583.6 | 60.7 | 245.1 | 98.9 |
| 4 2 0 | 1.9784 | 45.83 | 2 | 583.8 | 60.6 | 245.8 | 99.2 |
| 2 −2 3 | 1.7802 | 51.28 | 2 | 276.5 | 10.5 | 79.7 | 8.6 |
| 0 1 −4 | 1.7792 | 51.31 | 2 | 276.2 | 10.5 | 79.9 | 8.7 |
| 4 1 4 | 1.7787 | 51.33 | 2 | 276.2 | 10.5 | 79.9 | 8.7 |
| 2 2 5 | 1.7785 | 51.33 | 2 | 276.5 | 10.5 | 80.3 | 8.7 |
| 1 −4 0 | 1.7743 | 51.46 | 2 | 277.1 | 10.5 | 79.7 | 8.6 |
| 1 4 4 | 1.7726 | 51.52 | 2 | 277.0 | 10.5 | 80.3 | 8.7 |
| 3 2 −2 | 1.7721 | 51.53 | 2 | 276.7 | 10.4 | 80.4 | 8.7 |
| 5 2 2 | 1.7716 | 51.55 | 2 | 276.7 | 10.4 | 80.5 | 8.7 |
| 2 5 2 | 1.7714 | 51.55 | 2 | 276.7 | 10.4 | 79.8 | 8.6 |
| −2 3 2 | 1.7707 | 51.57 | 2 | 276.9 | 10.4 | 79.9 | 8.6 |
| 4 4 1 | 1.7703 | 51.59 | 2 | 276.8 | 10.4 | 80.4 | 8.7 |
| 4 0 −1 | 1.7695 | 51.61 | 2 | 277.0 | 10.4 | 80.5 | 8.7 |
| 0 3 −3 | 1.6238 | 56.64 | 2 | 382.2 | 16.1 | 44.7 | 2.3 |
| 4 −1 3 | 1.6231 | 56.67 | 2 | 382.1 | 16.0 | 44.6 | 2.3 |
| 0 1 5 | 1.6222 | 56.70 | 2 | 381.7 | 16.0 | 43.2 | 2.2 |
| 4 3 5 | 1.6221 | 56.70 | 2 | 381.6 | 16.0 | 43.2 | 2.2 |
| 1 5 0 | 1.6193 | 56.81 | 2 | 382.6 | 16.0 | 45.0 | 2.3 |
| 3 −3 0 | 1.6186 | 56.84 | 2 | 382.6 | 16.0 | 44.8 | 2.3 |
| 3 4 −1 | 1.6182 | 56.85 | 2 | 382.1 | 15.9 | 44.8 | 2.3 |
| 3 5 4 | 1.6178 | 56.87 | 2 | 382.0 | 15.9 | 43.4 | 2.2 |
| −1 3 4 | 1.6175 | 56.88 | 2 | 382.1 | 15.9 | 43.4 | 2.2 |
| 5 0 1 | 1.6173 | 56.89 | 2 | 381.9 | 15.9 | 44.5 | 2.3 |
| 5 4 3 | 1.6172 | 56.89 | 2 | 381.4 | 15.8 | 43.3 | 2.2 |
| 3 0 −3 | 1.6170 | 56.90 | 2 | 381.6 | 15.8 | 43.3 | 2.2 |
| 2 −4 2 | 1.4052 | 66.49 | 2 | 466.5 | 16.8 | 236.5 | 51.1 |
| 2 2 −4 | 1.4038 | 66.56 | 2 | 468.2 | 16.9 | 238.4 | 51.8 |
| 2 4 6 | 1.4035 | 66.57 | 2 | 469.6 | 17.0 | 239.2 | 52.1 |
| 6 2 4 | 1.4033 | 66.59 | 2 | 468.1 | 16.8 | 238.6 | 51.8 |
| 4 6 2 | 1.4001 | 66.76 | 2 | 468.2 | 16.8 | 238.3 | 51.5 |
| −4 2 2 | 1.3993 | 66.80 | 2 | 468.4 | 16.7 | 238.5 | 51.6 |

## Limits

As a test, six supercells were drawn from the harmonic phonons' own distribution of displacements, with zero-point motion. This is the rms force that the harmonic constants miss in them, as a share of the whole, at the first of 100, 300 and 600 K where it passes 40%. The test's supercell is smaller than the phonons', and has harmonic constants of its own. A large share need not shift an element's mean frequency much.

| T (K) | All atoms of ordering S67 | O | K | Nb | Ru | Ta |
| --- | --- | --- | --- | --- | --- | --- |
| 300 | 37% | 32% | 19% | 50% | 35% | 48% |
| 600 | 54% | 50% | 27% | 69% | 50% | 60% |

| T (K) | All atoms of ordering F1-11 | O | K | Nb | Ru | Ta |
| --- | --- | --- | --- | --- | --- | --- |
| 300 | 38% | 34% | 19% | 52% | 36% | 50% |
| 600 | 54% | 50% | 28% | 65% | 48% | 66% |

Texture, absorption, anomalous scattering and diffuse scattering are left out. Each ordering is periodic, so lines that come only from its order would be weaker, broader or absent in a disordered sample. The neutron pattern is the nuclei's alone, with no magnetic lines. In ordering S67 54% of the rms force at 600 K isn't harmonic, so its values at that temperature and above are rough. For Nb in ordering S67 50% of the rms force isn't harmonic at 300 K, so that element's motion is rough from there. In ordering F1-11 54% of the rms force at 600 K isn't harmonic, so its values at that temperature and above are rough. For Nb in ordering F1-11 52% of the rms force isn't harmonic at 300 K, so that element's motion is rough from there. No separate long-range electric term is added to the phonons, so the splitting of longitudinal from transverse optical modes is missing at Γ and rough near it.


The expansion behind the warm cell proved to hang on the size of the strains used to find it, so that cell and its lines' angles
  are rough.